# Polymorphs under pressure: Zn5SbSe4SCl3, polymorph F3

DFT here is VASP in r²SCAN+rVV10.

The nominal charges in Zn5SbSe4SCl3 are Zn +2, Sb +3, Se -2, S -2 and Cl -1.

## The polymorphs of Zn5SbSe4SCl3 under pressure

Pressure favours the denser polymorph, since its free energy rises at a rate equal to its volume. All are counted from F3, which has the lowest free energy at 300 K among those calculated in DFT, though it need not have the lowest static energy. To first order, one that lies ΔF above it and differs in volume by ΔV overtakes it at P = −ΔF/ΔV, where one GPa times one Å³ is 6.2415 meV. The static energy ΔE gives a second estimate, without vibrations or the orderings' entropy.

No new runs are needed for this. A static energy is that of the polymorph's lowest state, as it was relaxed for the ranking in r²SCAN+rVV10, with no spin–orbit coupling, and a volume is the mean over its states by their shares at 300 K. The free energies are those of the polymorphs' ranking, which adds the learned potential's harmonic vibrations and the orderings' entropy to DFT's energies. A relaxation settles a volume only roughly, so a ΔV within a chosen 0.5%, here 0.123 Å³/atom, is taken to leave the crossing unresolved.

| polymorph | volume (Å³/atom) | ΔV (Å³/atom) | ΔF at 300 K (meV/atom) | static ΔE (meV/atom) | crossing at 300 K (GPa) | static crossing (GPa) |
| --- | --- | --- | --- | --- | --- | --- |
| F3 | 24.601 | 0.000 | 0.00 | 0.00 | — | — |
| F1 | 23.490 | -1.111 | +0.42 | +1.40 | 0.06 | 0.20 |
| F2 | 23.741 | -0.860 | +0.52 | +1.05 | 0.10 | 0.20 |
| S318 | 24.733 | +0.132 | +2.22 | +2.24 | none | none |
| S352 | 24.879 | +0.278 | +3.12 | +3.21 | none | none |
| S390 | 24.933 | +0.332 | +3.86 | +4.44 | none | none |
| S469 | 23.782 | -0.819 | +4.27 | +3.75 | 0.84 | 0.73 |
| S460 | 24.609 | +0.008 | +5.41 | +5.25 | unresolved | unresolved |
| S1198 | 26.049 | +1.448 | +37.69 | +39.02 | none | none |

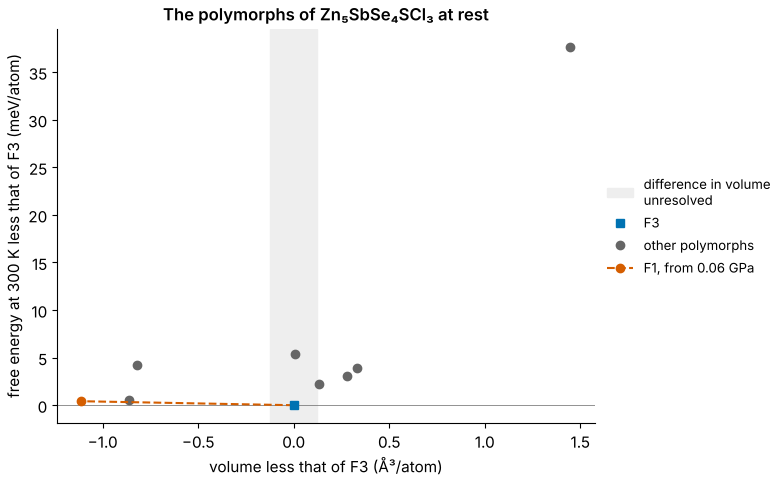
Each polymorph's free energy at 300 K against its static volume, both counted from those of F3. Pressure favours the points to the left. A dashed line leads to each polymorph that takes over, and its steepness is proportional to the pressure at which it does.

First order neglects that two polymorphs may compress differently, so it holds only at a pressure that is small beside the bulk modulus. That of F3's main ordering is 26.2 GPa, and the order is followed to a fifth of it, 5.2 GPa. At 300 K, F1 takes over from F3 at 0.42/(1.111 × 6.2415) = 0.06 GPa. Moving their difference in volume by 0.123 either way makes that 0.05 to 0.07 GPa, and each meV per atom of error in their free energies moves it by 0.14 GPa.

### How far to trust it

The thermal terms are the learned potential's and harmonic, which is poor for a polymorph with soft modes, and nothing here measures their error. The volumes are static ones at rest, so thermal expansion is left out. Only polymorphs that were calculated in DFT are compared, so a denser one that is high at rest would be missed, and so would decomposition into other compounds.
